# Thermal expansion and heat capacity: AcV9Sn2, polymorph F1

AcV9Sn2 is treated as an alloy, with no charges.

The potential here is PET-OMat (pet-omat-s v1.0.0), an open one that learned PBE and covers these elements. It has no spin–orbit coupling, and no bar covers that. Ac is given a mass of 227.03, and the heat and damage of radioactive decay are left out.

A harmonic crystal doesn't expand. A real one does because its frequencies change with strain, so that straining it can lower the phonons' free energy at the cost of some elastic energy. Two routes are taken. The first expands to first order about the static structure, which gives every direction. The second finds the least of the free energy over several volumes, which also gives the bulk modulus against temperature, but it keeps the static shape of the cell at each volume. Neither includes the change of frequency that the phonons' own amplitudes bring.

Polymorph F1 is an ensemble of orderings. The values are for ordering F1-1 (P-3m1, 12 atoms) and ordering F1-2 (P-3m1, 36 atoms), which stand for 86% and 14% of its weight at 300 K, each for itself and for any uncalculated orderings that are assigned to it. Its values are their averages with those weights, scaled to add up to one, at every temperature, and a spread is their weighted standard deviation. Each is a periodic ordering, so disorder within a crystal isn't included.

## Ordering F1-1

The ordering (P-3m1, 12 atoms) was taken from DFT and relaxed again in PET-OMat, since phonons need a structure at rest in the forces that are used. Its volume went from 18.055 to 18.096 Å³ per atom, a change of 0.2%, and the furthest that an atom moved within the cell was 0.045 Å. The conventional cell is then a = 4.370, b = 4.371 and c = 13.123 Å, with α = 90.0°, β = 90.0° and γ = 120.0°.

The force constants come from moving each of the 12 atoms of the primitive cell by ±0.02 Å along three axes, in a supercell of 360 atoms whose shortest repeat is 20.5 Å. On a mesh of 16×16×4 wave vectors, which avoids Γ, the frequencies reach 9.21 THz and average 5.25 THz. The lowest is 0.28 THz, so none is imaginary.

The mesh's modes are spread as follows, per atom of the crystal. Each mode is divided among the elements by their shares of its kinetic energy.

| Frequency (THz) | All | V | Sn | Ac |
| --- | --- | --- | --- | --- |
| 0.00 to 0.31 | 0.0005 | 0.0002 | 0.0001 | 0.0001 |
| 0.31 to 0.61 | 0.0024 | 0.0012 | 0.0006 | 0.0007 |
| 0.61 to 0.92 | 0.0083 | 0.0035 | 0.0022 | 0.0026 |
| 0.92 to 1.23 | 0.0173 | 0.0056 | 0.0047 | 0.0069 |
| 1.23 to 1.53 | 0.0643 | 0.0121 | 0.0174 | 0.0348 |
| 1.53 to 1.84 | 0.1240 | 0.0165 | 0.0302 | 0.0774 |
| 1.84 to 2.15 | 0.0685 | 0.0168 | 0.0162 | 0.0356 |
| 2.15 to 2.46 | 0.0470 | 0.0238 | 0.0135 | 0.0097 |
| 2.46 to 2.76 | 0.1074 | 0.0492 | 0.0390 | 0.0192 |
| 2.76 to 3.07 | 0.1396 | 0.0509 | 0.0623 | 0.0265 |
| 3.07 to 3.38 | 0.0824 | 0.0262 | 0.0427 | 0.0135 |
| 3.38 to 3.68 | 0.1164 | 0.0350 | 0.0684 | 0.0129 |
| 3.68 to 3.99 | 0.0448 | 0.0204 | 0.0195 | 0.0048 |
| 3.99 to 4.30 | 0.1528 | 0.0930 | 0.0571 | 0.0027 |
| 4.30 to 4.60 | 0.1657 | 0.1175 | 0.0463 | 0.0019 |
| 4.60 to 4.91 | 0.1255 | 0.1156 | 0.0097 | 0.0002 |
| 4.91 to 5.22 | 0.1302 | 0.1235 | 0.0066 | 0.0001 |
| 5.22 to 5.52 | 0.1266 | 0.1169 | 0.0096 | 0.0001 |
| 5.52 to 5.83 | 0.1217 | 0.1153 | 0.0064 | 0.0001 |
| 5.83 to 6.14 | 0.1943 | 0.1905 | 0.0038 | 0.0000 |
| 6.14 to 6.44 | 0.1479 | 0.1426 | 0.0053 | 0.0000 |
| 6.44 to 6.75 | 0.1174 | 0.1124 | 0.0049 | 0.0000 |
| 6.75 to 7.06 | 0.2935 | 0.2810 | 0.0124 | 0.0001 |
| 7.06 to 7.37 | 0.1427 | 0.1352 | 0.0075 | 0.0000 |
| 7.37 to 7.67 | 0.1195 | 0.1127 | 0.0067 | 0.0000 |
| 7.67 to 7.98 | 0.1445 | 0.1393 | 0.0052 | 0.0000 |
| 7.98 to 8.29 | 0.0280 | 0.0280 | 0.0000 | 0.0000 |
| 8.59 to 8.90 | 0.0951 | 0.0945 | 0.0006 | 0.0000 |
| 8.90 to 9.21 | 0.0716 | 0.0706 | 0.0010 | 0.0000 |

### Heat capacity and entropy

With x = hν/kT, a mode adds k·x²eˣ/(eˣ − 1)² to the heat capacity, k[x/(eˣ − 1) − ln(1 − e⁻ˣ)] to the entropy, and hν/2 + kT ln(1 − e⁻ˣ) to the free energy. These are averaged over the mesh, and given per atom. The mean square frequency is 31.83 THz², which corresponds to a Debye temperature of (h/k)·√(5⟨ν²⟩/3) = 350 K.

| T (K) | Free energy (meV) | Energy (meV) | Entropy (k) | Cv (k) | Cv (J/(g K)) |
| --- | --- | --- | --- | --- | --- |
| 0 | 32.60 | 32.60 | 0.0000 | 0.0000 | 0.0000 |
| 30 | 32.51 | 32.83 | 0.1227 | 0.3010 | 0.0325 |
| 40 | 32.36 | 33.18 | 0.2387 | 0.5214 | 0.0564 |
| 50 | 32.09 | 33.73 | 0.3810 | 0.7652 | 0.0827 |
| 75 | 30.83 | 36.04 | 0.8063 | 1.3574 | 0.1467 |
| 100 | 28.60 | 39.48 | 1.2629 | 1.8131 | 0.1960 |
| 125 | 25.40 | 43.75 | 1.7036 | 2.1280 | 0.2300 |
| 150 | 21.28 | 48.58 | 2.1117 | 2.3422 | 0.2532 |
| 200 | 10.60 | 59.28 | 2.8244 | 2.5957 | 0.2806 |
| 250 | −2.89 | 70.78 | 3.4195 | 2.7298 | 0.2951 |
| 300 | −18.74 | 82.72 | 3.9246 | 2.8077 | 0.3035 |
| 350 | −36.61 | 94.93 | 4.3614 | 2.8566 | 0.3088 |
| 400 | −56.25 | 107.31 | 4.7451 | 2.8891 | 0.3123 |
| 450 | −77.44 | 119.81 | 5.0868 | 2.9118 | 0.3148 |
| 500 | −100.03 | 132.40 | 5.3945 | 2.9282 | 0.3166 |
| 600 | −148.89 | 157.73 | 5.9304 | 2.9498 | 0.3189 |
| 700 | −202.01 | 183.21 | 6.3862 | 2.9630 | 0.3203 |
| 800 | −258.79 | 208.78 | 6.7825 | 2.9716 | 0.3212 |
| 900 | −318.77 | 234.42 | 7.1328 | 2.9775 | 0.3219 |
| 1000 | −381.62 | 260.10 | 7.4468 | 2.9818 | 0.3223 |

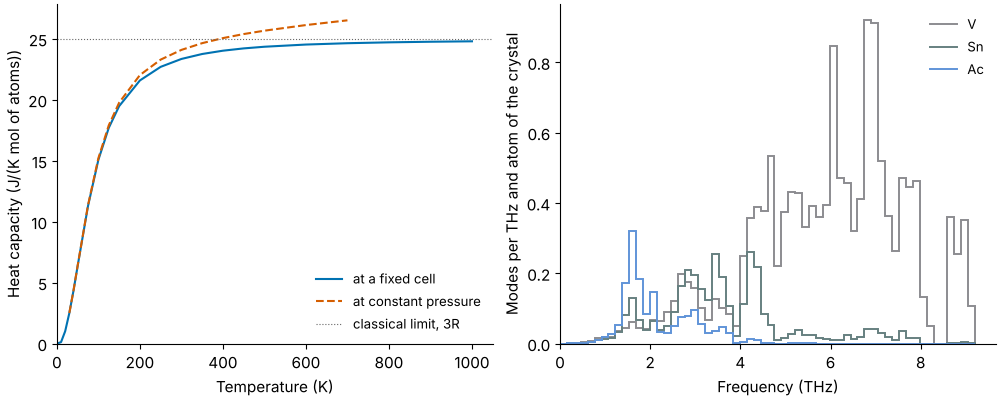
The lattice's heat capacity in ordering F1-1 (left), and the density of the phonons from which it comes, divided among the elements by their shares of each mode's kinetic energy (right). The curve at constant pressure ends before the strain from warming passes 1.7% in the mean or 3% in one direction.

### Stiffness

The cell was strained by ±0.6% in each of the six Voigt directions, with shears as engineering strains, and its atoms were relaxed each time. x, y and z are the Cartesian axes in which the conventional cell's unit vectors are a = (1.000, 0.000, 0.000), b = (−0.500, 0.866, 0.000), c = (0.000, 0.000, 1.000). Stresses are in GPa, and positive in tension.

| Strain | xx | yy | zz | yz | xz | xy | Energy (meV/atom) | Largest shift (Å) |
| --- | --- | --- | --- | --- | --- | --- | --- | --- |
| +xx | 0.869 | 0.513 | 0.436 | 0.049 | 0.000 | −0.001 | 0.294 | 0.011 |
| −xx | −0.877 | −0.524 | −0.463 | −0.047 | 0.000 | 0.000 | 0.297 | 0.011 |
| +yy | 0.512 | 0.867 | 0.435 | −0.048 | 0.001 | 0.001 | 0.294 | 0.010 |
| −yy | −0.526 | −0.874 | −0.461 | 0.046 | −0.001 | −0.003 | 0.296 | 0.011 |
| +zz | 0.432 | 0.431 | 0.886 | 0.000 | 0.001 | −0.002 | 0.306 | 0.011 |
| −zz | −0.461 | −0.460 | −0.959 | 0.000 | −0.001 | 0.000 | 0.323 | 0.010 |
| +yz | 0.045 | −0.049 | −0.007 | 0.334 | 0.000 | 0.000 | 0.113 | 0.002 |
| −yz | −0.050 | 0.044 | −0.007 | −0.329 | 0.001 | 0.000 | 0.112 | 0.002 |
| +xz | −0.003 | −0.002 | −0.006 | −0.003 | 0.331 | 0.048 | 0.112 | 0.002 |
| −xz | −0.003 | −0.003 | −0.008 | −0.002 | −0.331 | −0.049 | 0.112 | 0.002 |
| +xy | 0.000 | 0.001 | −0.002 | 0.000 | 0.049 | 0.179 | 0.060 | 0.009 |
| −xy | 0.002 | −0.002 | 0.000 | 0.000 | −0.049 | −0.180 | 0.061 | 0.009 |

Each column of the stiffness is the difference between two such stresses over 0.012. So C₁₁ = (0.869 − (−0.877))/0.012 = 145.5 GPa. Making the matrix symmetric and giving it the relaxed structure's symmetry changes no entry by more than 0.3 GPa.

| C (GPa) | xx | yy | zz | yz | xz | xy |
| --- | --- | --- | --- | --- | --- | --- |
| xx | 145.5 | 86.5 | 74.7 | 8.0 | 0.0 | −0.1 |
| yy | 86.5 | 145.0 | 74.5 | −7.8 | 0.1 | 0.3 |
| zz | 74.7 | 74.5 | 153.8 | 0.0 | 0.1 | −0.2 |
| yz | 8.0 | −7.8 | 0.0 | 55.3 | −0.1 | 0.0 |
| xz | 0.0 | 0.1 | 0.1 | −0.1 | 55.2 | 8.1 |
| xy | −0.1 | 0.3 | −0.2 | 0.0 | 8.1 | 29.9 |

Its least eigenvalue is 27.5 GPa, so it resists every strain. Its inverse is the compliance S, and one over the sum of S's upper left nine entries is the static bulk modulus under even pressure, 101.7 GPa.

### Grüneisen parameters

The force constants were calculated again in each of the twelve strained cells. A mode with eigenvector e and angular frequency ω then has γᵢ = −⟨e|∂D/∂εᵢ|e⟩/(2ω²) = −∂ln ω/∂εᵢ, where D is the dynamical matrix, and its volume parameter is the mean of γ along x, y and z. The optical modes at Γ are these. Modes within 0.005 THz share their mean.

| Mode | THz | Mostly | γ xx | γ yy | γ zz | γ volume |
| --- | --- | --- | --- | --- | --- | --- |
| 4 | 1.97 | Sn 48% | 1.11 | 1.06 | 3.50 | 1.89 |
| 5 | 1.97 | Sn 48% | 1.11 | 1.06 | 3.50 | 1.89 |
| 6 | 2.01 | Ac 54% | 1.86 | 1.68 | 3.92 | 2.49 |
| 7 | 2.01 | Ac 52% | 1.86 | 1.68 | 3.92 | 2.49 |
| 8 | 2.58 | Ac 70% | 4.00 | 4.25 | 12.73 | 6.99 |
| 9 | 3.09 | Sn 49% | 1.34 | 1.10 | 3.54 | 1.99 |
| 10 | 3.10 | Sn 49% | 1.29 | 1.15 | 3.49 | 1.98 |
| 11 | 3.39 | Sn 60% | −0.21 | −0.21 | 4.41 | 1.33 |
| 12 | 4.09 | V 67% | 1.30 | 1.21 | 1.91 | 1.47 |
| 13 | 4.09 | V 67% | 1.30 | 1.21 | 1.91 | 1.47 |
| 14 | 4.50 | Sn 57% | 1.50 | 1.50 | 2.70 | 1.90 |
| 15 | 4.71 | V 86% | 1.68 | 1.62 | 2.98 | 2.09 |
| 16 | 5.12 | V 100% | 0.85 | 0.81 | 3.95 | 1.87 |
| 17 | 5.31 | V 80% | 1.52 | 1.49 | 2.04 | 1.68 |
| 18 | 5.32 | V 80% | 1.49 | 1.54 | 2.03 | 1.69 |
| 19 | 5.35 | V 87% | 1.58 | 1.59 | 3.62 | 2.27 |
| 20 | 5.83 | V 89% | 1.39 | 1.68 | 1.72 | 1.60 |
| 21 | 5.83 | V 89% | 1.71 | 1.40 | 1.73 | 1.61 |
| 22 | 6.15 | V 100% | 0.65 | 1.24 | 2.05 | 1.31 |
| 23 | 6.17 | V 100% | 1.27 | 0.64 | 2.04 | 1.32 |
| 24 | 6.48 | V 92% | 0.24 | 0.25 | 2.75 | 1.08 |
| 25 | 6.73 | V 94% | 0.02 | 0.01 | 3.04 | 1.02 |
| 26 | 6.81 | V 97% | 1.86 | 1.94 | 1.71 | 1.84 |
| 27 | 6.82 | V 96% | 1.96 | 1.86 | 1.71 | 1.84 |
| 28 | 6.83 | V 97% | 1.91 | 1.98 | 1.72 | 1.87 |
| 29 | 6.84 | V 97% | 1.91 | 1.84 | 1.74 | 1.83 |
| 30 | 7.28 | V 100% | 0.69 | 0.81 | 1.90 | 1.13 |
| 31 | 7.30 | V 100% | 0.88 | 0.58 | 1.91 | 1.12 |
| 32 | 7.55 | V 88% | −0.26 | −0.25 | 2.47 | 0.65 |
| 33 | 8.19 | V 100% | 0.54 | 0.30 | 1.72 | 0.85 |
| 34 | 8.24 | V 100% | 0.36 | 0.47 | 1.71 | 0.85 |
| 35 | 8.69 | V 100% | −0.08 | −0.10 | 2.38 | 0.73 |
| 36 | 9.21 | V 98% | −0.15 | −0.15 | 2.02 | 0.57 |

Over the whole mesh, with the branches numbered by frequency at each wave vector:

| Branch | Range (THz) | Mean γ | Its standard deviation | Heat capacity at 300 K (k) | Mostly |
| --- | --- | --- | --- | --- | --- |
| 1 | 0.28 to 1.60 | 3.11 | 2.41 | 0.996 | Ac 57% |
| 2 | 0.30 to 1.89 | 2.88 | 2.16 | 0.995 | Ac 60% |
| 3 | 0.60 to 2.19 | 2.08 | 1.47 | 0.993 | Ac 66% |
| 4 | 1.33 to 2.93 | 1.59 | 0.41 | 0.988 | V 49% |
| 5 | 1.36 to 2.98 | 1.76 | 0.59 | 0.986 | V 46% |
| 6 | 2.08 to 3.11 | 2.23 | 0.66 | 0.984 | V 43% |
| 7 | 2.21 to 3.34 | 2.47 | 0.43 | 0.982 | V 36% |
| 8 | 2.51 to 3.62 | 1.92 | 0.72 | 0.977 | Sn 63% |
| 9 | 2.83 to 3.76 | 1.83 | 0.30 | 0.975 | Sn 53% |
| 10 | 2.98 to 4.30 | 1.77 | 0.58 | 0.972 | V 50% |
| 11 | 3.44 to 4.34 | 1.87 | 0.40 | 0.964 | V 56% |
| 12 | 4.06 to 4.53 | 1.83 | 0.42 | 0.962 | V 56% |
| 13 | 4.09 to 4.64 | 1.51 | 0.20 | 0.960 | V 78% |
| 14 | 4.37 to 4.87 | 1.72 | 0.22 | 0.957 | V 76% |
| 15 | 4.63 to 4.95 | 1.80 | 0.31 | 0.953 | V 93% |
| 16 | 4.68 to 5.14 | 1.48 | 0.31 | 0.949 | V 95% |
| 17 | 5.04 to 5.35 | 1.45 | 0.37 | 0.945 | V 93% |
| 18 | 5.25 to 5.46 | 1.38 | 0.20 | 0.941 | V 92% |
| 19 | 5.34 to 5.70 | 1.31 | 0.21 | 0.936 | V 93% |
| 20 | 5.47 to 5.99 | 1.09 | 0.27 | 0.931 | V 97% |
| 21 | 5.53 to 6.10 | 1.04 | 0.25 | 0.928 | V 97% |
| 22 | 5.98 to 6.17 | 0.92 | 0.17 | 0.925 | V 99% |
| 23 | 6.06 to 6.41 | 1.08 | 0.11 | 0.922 | V 97% |
| 24 | 6.09 to 6.51 | 0.93 | 0.17 | 0.918 | V 95% |
| 25 | 6.46 to 6.73 | 1.37 | 0.18 | 0.912 | V 96% |
| 26 | 6.67 to 6.83 | 1.55 | 0.22 | 0.908 | V 96% |
| 27 | 6.76 to 6.98 | 1.39 | 0.28 | 0.906 | V 96% |
| 28 | 6.83 to 7.02 | 1.39 | 0.15 | 0.903 | V 96% |
| 29 | 6.87 to 7.20 | 1.29 | 0.17 | 0.901 | V 96% |
| 30 | 7.04 to 7.28 | 1.25 | 0.10 | 0.897 | V 94% |
| 31 | 7.22 to 7.52 | 1.23 | 0.06 | 0.892 | V 96% |
| 32 | 7.53 to 7.70 | 1.08 | 0.16 | 0.885 | V 93% |
| 33 | 7.67 to 8.18 | 1.01 | 0.08 | 0.879 | V 97% |
| 34 | 7.83 to 8.23 | 0.98 | 0.07 | 0.876 | V 97% |
| 35 | 8.64 to 8.77 | 0.72 | 0.04 | 0.852 | V 99% |
| 36 | 8.81 to 9.21 | 0.67 | 0.05 | 0.844 | V 99% |

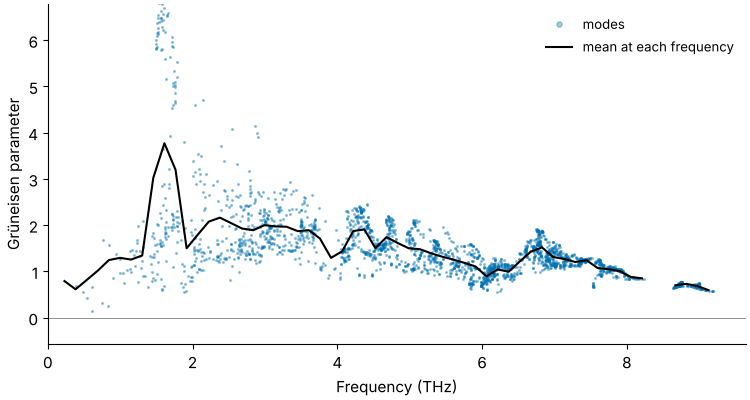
The volume Grüneisen parameters of 2,500 modes of ordering F1-1 picked at random from the mesh, of which 8 lie outside the plot. A positive one softens as the crystal swells. Modes with a negative one hold 0.0% of the heat capacity at 300 K.

### Expansion to first order

Warming at a fixed cell builds up a thermal pressure, positive in compression, whose slope with temperature is Σ c·γᵢ/V over the modes, where c is a mode's heat capacity. Letting the cell yield turns that into α = S·Σ c·γ/V. At 300 K, Cv = 2.8077 k per atom and V = 18.096 Å³ per atom, so Cv/V = 2.1422 MPa/K.

| Direction | γ, weighted by heat capacity | Thermal pressure's slope (MPa/K) | α (10⁻⁶/K) |
| --- | --- | --- | --- |
| xx | 0.944 | 2.021 | −5.75 |
| yy | 0.984 | 2.107 | −3.72 |
| zz | 2.714 | 5.813 | 42.40 |
| yz | 0.037 | 0.078 | 1.71 |
| xz | −0.007 | −0.015 | −0.47 |
| xy | 0.005 | 0.010 | 0.73 |

The first three add up to a volume coefficient of 32.9×10⁻⁶/K, and the shears are engineering strains. The tensor's principal values are −5.8, −3.7, 42.4×10⁻⁶/K. Zero-point motion alone swells the static cell by 0.38% in volume. The heat capacity at constant pressure adds T·V·α·C·α, which is 0.0893 k per atom at 300 K.

| T (K) | γ = αBV/Cv | α along a (10⁻⁶/K) | along b | along c | α volume | Volume over the static one (%) | Cp (J/(K mol of atoms)) |
| --- | --- | --- | --- | --- | --- | --- | --- |
| 30 | 2.332 | −2.24 | −2.09 | 9.37 | 5.26 | 0.389 | 2.506 |
| 40 | 2.164 | −3.09 | −2.83 | 14.06 | 8.46 | 0.396 | 4.345 |
| 50 | 2.024 | −3.66 | −3.30 | 18.19 | 11.62 | 0.406 | 6.383 |
| 75 | 1.809 | −4.46 | −3.85 | 26.20 | 18.42 | 0.444 | 11.353 |
| 100 | 1.706 | −4.88 | −4.08 | 31.54 | 23.20 | 0.497 | 15.208 |
| 125 | 1.652 | −5.15 | −4.22 | 35.05 | 26.37 | 0.559 | 17.900 |
| 150 | 1.621 | −5.33 | −4.31 | 37.39 | 28.48 | 0.628 | 19.760 |
| 200 | 1.588 | −5.56 | −4.43 | 40.13 | 30.92 | 0.777 | 22.023 |
| 250 | 1.572 | −5.68 | −4.50 | 41.57 | 32.20 | 0.935 | 23.290 |
| 300 | 1.564 | −5.75 | −4.54 | 42.40 | 32.93 | 1.098 | 24.087 |
| 350 | 1.558 | −5.79 | −4.57 | 42.92 | 33.39 | 1.264 | 24.640 |
| 400 | 1.555 | −5.82 | −4.59 | 43.27 | 33.70 | 1.432 | 25.055 |
| 450 | 1.553 | −5.85 | −4.60 | 43.51 | 33.91 | 1.601 | 25.386 |
| 500 | 1.551 | −5.86 | −4.61 | 43.69 | 34.06 | 1.771 | 25.664 |
| 600 | 1.549 | −5.88 | −4.62 | 43.92 | 34.27 | 2.112 | 26.124 |
| 700 | 1.547 | −5.89 | −4.63 | 44.06 | 34.39 | 2.456 | 26.512 |

Under 30 K the mesh is too coarse for the few modes that count. By 800 K the strain from warming has passed 1.7% in the mean or 3% in one direction, and a theory of first order gives no value.

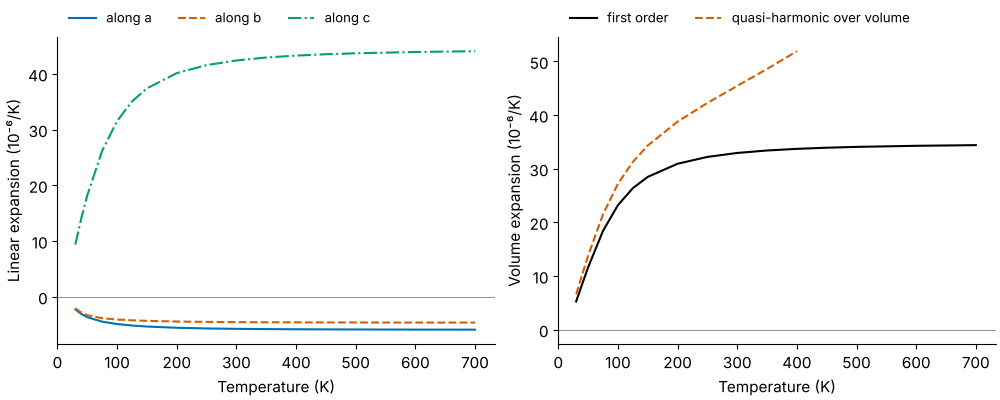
The coefficients of thermal expansion of ordering F1-1, along the conventional cell's axes to first order (left) and of its volume (right). The first-order curves end before the strain from warming passes 1.7% in the mean or 3% in one direction. The quasi-harmonic curve ends where its least free energy leaves the volumes in the fit, or at 1,000 K.

### The quasi-harmonic approximation over volume

At each of these volumes the cell's shape and the atoms were relaxed in the static potential, and the phonons were calculated again. Energies are in meV per atom, the static one being measured from the static minimum.

| Change (%) | Volume (Å³/atom) | Static energy | Static pressure (GPa) | Lowest mode (THz) | Mean (THz) | Phonons' free energy at 0 K | 300 K | 600 K | 900 K | In the fit |
| --- | --- | --- | --- | --- | --- | --- | --- | --- | --- | --- |
| −3.5 | 17.462 | 7.53 | 3.915 | 0.28 | 5.486 | 34.03 | −15.02 | −141.79 | −308.21 | yes |
| −2.0 | 17.734 | 2.40 | 2.159 | 0.28 | 5.389 | 33.43 | −16.51 | −144.63 | −312.43 | yes |
| −1.0 | 17.915 | 0.59 | 1.052 | 0.29 | 5.323 | 33.02 | −17.58 | −146.66 | −315.45 | yes |
| 0.0 | 18.096 | 0.00 | 0.000 | 0.28 | 5.254 | 32.60 | −18.74 | −148.89 | −318.77 | yes |
| 1.0 | 18.277 | 0.56 | −0.981 | 0.28 | 5.179 | 32.13 | −20.16 | −151.64 | −322.86 | yes |
| 2.0 | 18.458 | 2.18 | −1.862 | 0.27 | 5.106 | 31.68 | −21.56 | −154.35 | −326.91 | yes |
| 3.5 | 18.729 | 6.38 | −3.094 | 0.27 | 5.026 | 31.18 | −22.90 | −156.91 | −330.71 | no |
| 5.0 | 19.000 | 12.64 | −4.275 | 0.26 | 4.939 | 30.64 | −24.59 | −160.19 | −335.60 | no |
| 7.0 | 19.362 | 23.83 | −5.600 | 0.25 | 4.839 | 30.02 | −26.77 | −164.43 | −341.92 | no |
| 9.5 | 19.815 | 41.80 | −7.108 | 0.25 | 4.769 | 29.59 | −27.77 | −166.33 | −344.76 | no |

Modes that are imaginary or under 0.1 THz are left out of the sums, and take their entropy with them. So the fit uses the longest run of volumes round the static one in which a real lowest mode keeps a third of its frequency, the share that is left out changes by under 0.05%, the cell relaxed, and the results lie on smooth curves.

The static energy is fitted by a third-order Birch–Murnaghan curve, which gives the calculated pressures within 0.04 GPa, and the phonons' free energy by a parabola, which misses it at 300 K by at most 0.055 meV per atom. Their sum F is least at the equilibrium volume. There B = V·∂²F/∂V², α = (∂s/∂V)/B with s the entropy, and Cp = Cv + T·V·B·α².

| T (K) | Volume (Å³/atom) | B (GPa) | α volume (10⁻⁶/K) | The same to first order | Cp (J/(K mol of atoms)) |
| --- | --- | --- | --- | --- | --- |
| 0 | 18.1688 | 97.4 | 0.0 | 0.0 | 0.000 |
| 50 | 18.1737 | 96.7 | 13.8 | 11.6 | 6.454 |
| 75 | 18.1817 | 95.8 | 21.5 | 18.4 | 11.418 |
| 100 | 18.1929 | 94.7 | 27.2 | 23.2 | 15.247 |
| 125 | 18.2063 | 93.5 | 31.3 | 26.4 | 17.906 |
| 150 | 18.2213 | 92.3 | 34.3 | 28.5 | 19.734 |
| 200 | 18.2546 | 89.7 | 38.8 | 30.9 | 21.945 |
| 250 | 18.2917 | 87.0 | 42.3 | 32.2 | 23.181 |
| 300 | 18.3320 | 84.2 | 45.4 | 32.9 | 23.970 |
| 350 | 18.3750 | 81.3 | 48.6 | 33.4 | 24.539 |
| 400 | 18.4213 | 78.4 | 51.9 | 33.7 | 24.999 |

By 450 K the least free energy has left the volumes in the fit, and no value is given.

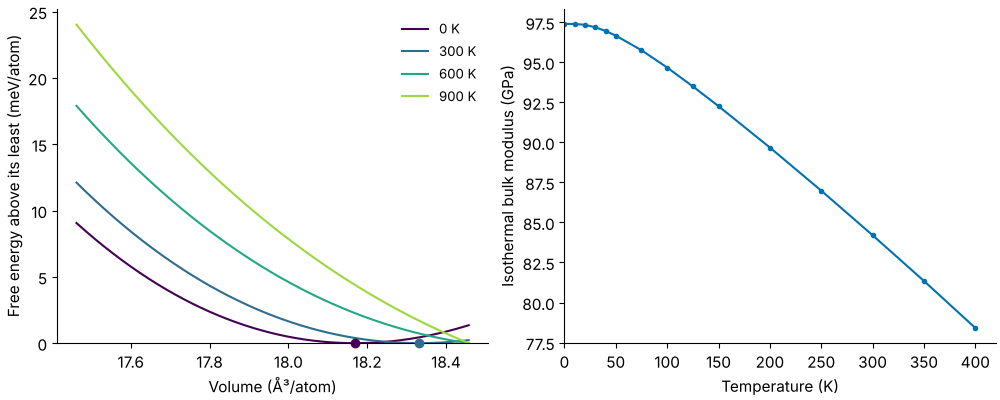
The fitted quasi-harmonic free energy of ordering F1-1 against volume, each curve measured from its own lowest value, with a dot on each minimum that lies inside the range (left). The bulk modulus is the curvature at the minimum (right).

### Error bars

The first-order calculation was repeated with a supercell of 144 atoms, a mesh of 12×12×4 and strains of ±1.0%. Its lowest mode is 0.30 THz. At 300 K the two runs give the following.

| Run | α along a (10⁻⁶/K) | along b | along c | α volume | γ = αBV/Cv | Static B (GPa) | Cp (J/(K mol of atoms)) | Entropy (J/(K mol of atoms)) |
| --- | --- | --- | --- | --- | --- | --- | --- | --- |
| Main | −5.75 | −4.54 | 42.40 | 32.93 | 1.56 | 101.71 | 24.09 | 32.63 |
| Repeated | −5.16 | −4.78 | 41.94 | 32.31 | 1.53 | 101.14 | 24.05 | 32.63 |

The fit over volume was repeated without an outer volume.

| Fit | B (GPa) | α volume (10⁻⁶/K) |
| --- | --- | --- |
| All volumes | 84.20 | 45.43 |
| Without the smallest | 80.76 | 48.29 |

| Value | Source | Arithmetic | Change |
| --- | --- | --- | --- |
| Volume expansion, first order (10⁻⁶/K) | supercell, mesh and strain | 32.31 − 32.93 | −0.62 |
| Volume expansion, first order (10⁻⁶/K) | the two theories | 45.43 − 32.93 | 12.50 |
| Volume expansion, quasi-harmonic over volume (10⁻⁶/K) | the two theories | 32.93 − 45.43 | −12.50 |
| Volume expansion, quasi-harmonic over volume (10⁻⁶/K) | the fit's range | 48.29 − 45.43 | 2.86 |
| Grüneisen parameter, αBV/Cv | supercell, mesh and strain | 1.53 − 1.56 | −0.03 |
| Grüneisen parameter, αBV/Cv | the two theories | 12.50 × 0.0475, which is BV/Cv in 10⁶ K | 0.59 |
| Cp (J/(K mol of atoms)) | supercell, mesh and strain | 24.05 − 24.09 | −0.04 |
| Cp (J/(K mol of atoms)) | the expansion's bar | 2 × 12.52/51.90 × 0.74, which is Cp − Cv; 51.90 is the sum of the principal expansions without their signs | 0.36 |
| Vibrational entropy (J/(K mol of atoms)) | supercell, mesh and strain | 32.63 − 32.63 | 0.00 |
| Static bulk modulus (GPa) | supercell, mesh and strain | 101.14 − 101.71 | −0.57 |
| Bulk modulus, quasi-harmonic over volume (GPa) | the fit's range | 80.76 − 84.20 | −3.44 |

A value's bar is the root of the sum of the squares of its changes, and at least one in the last place that is printed.

## Ordering F1-2

The ordering (P-3m1, 36 atoms) was taken from DFT and relaxed again in PET-OMat, since phonons need a structure at rest in the forces that are used. Its volume went from 18.024 to 18.061 Å³ per atom, a change of 0.2%, and the furthest that an atom moved within the cell was 0.044 Å. The conventional cell is then a = 4.376, b = 4.374 and c = 39.220 Å, with α = 90.0°, β = 90.0° and γ = 120.0°.

The force constants come from moving each of the 36 atoms of the primitive cell by ±0.02 Å along three axes, in a supercell of 684 atoms whose shortest repeat is 19.1 Å. On a mesh of 16×16×2 wave vectors, which avoids Γ, the frequencies reach 9.21 THz and average 5.25 THz. The lowest is 0.23 THz, so none is imaginary.

The mesh's modes are spread as follows, per atom of the crystal. Each mode is divided among the elements by their shares of its kinetic energy.

| Frequency (THz) | All | V | Sn | Ac |
| --- | --- | --- | --- | --- |
| 0.00 to 0.31 | 0.0004 | 0.0002 | 0.0001 | 0.0001 |
| 0.31 to 0.61 | 0.0028 | 0.0013 | 0.0007 | 0.0007 |
| 0.61 to 0.92 | 0.0086 | 0.0036 | 0.0023 | 0.0027 |
| 0.92 to 1.23 | 0.0184 | 0.0063 | 0.0051 | 0.0071 |
| 1.23 to 1.54 | 0.0636 | 0.0126 | 0.0169 | 0.0340 |
| 1.54 to 1.84 | 0.1388 | 0.0184 | 0.0353 | 0.0850 |
| 1.84 to 2.15 | 0.0522 | 0.0137 | 0.0122 | 0.0263 |
| 2.15 to 2.46 | 0.0443 | 0.0226 | 0.0126 | 0.0091 |
| 2.46 to 2.76 | 0.1032 | 0.0490 | 0.0367 | 0.0175 |
| 2.76 to 3.07 | 0.1297 | 0.0503 | 0.0564 | 0.0229 |
| 3.07 to 3.38 | 0.0948 | 0.0320 | 0.0443 | 0.0186 |
| 3.38 to 3.69 | 0.1104 | 0.0339 | 0.0635 | 0.0130 |
| 3.69 to 3.99 | 0.0551 | 0.0239 | 0.0251 | 0.0062 |
| 3.99 to 4.30 | 0.1440 | 0.0894 | 0.0518 | 0.0028 |
| 4.30 to 4.61 | 0.1756 | 0.1205 | 0.0522 | 0.0029 |
| 4.61 to 4.91 | 0.1271 | 0.1150 | 0.0117 | 0.0004 |
| 4.91 to 5.22 | 0.1298 | 0.1231 | 0.0066 | 0.0001 |
| 5.22 to 5.53 | 0.1254 | 0.1155 | 0.0098 | 0.0001 |
| 5.53 to 5.83 | 0.1291 | 0.1221 | 0.0070 | 0.0001 |
| 5.83 to 6.14 | 0.1911 | 0.1873 | 0.0038 | 0.0000 |
| 6.14 to 6.45 | 0.1464 | 0.1405 | 0.0058 | 0.0000 |
| 6.45 to 6.76 | 0.1337 | 0.1276 | 0.0060 | 0.0000 |
| 6.76 to 7.06 | 0.2849 | 0.2725 | 0.0124 | 0.0001 |
| 7.06 to 7.37 | 0.1393 | 0.1315 | 0.0077 | 0.0000 |
| 7.37 to 7.68 | 0.1152 | 0.1086 | 0.0066 | 0.0000 |
| 7.68 to 7.98 | 0.1443 | 0.1386 | 0.0057 | 0.0000 |
| 7.98 to 8.29 | 0.0252 | 0.0251 | 0.0000 | 0.0000 |
| 8.29 to 8.60 | 0.0015 | 0.0015 | 0.0000 | 0.0000 |
| 8.60 to 8.91 | 0.0990 | 0.0982 | 0.0007 | 0.0000 |
| 8.91 to 9.21 | 0.0662 | 0.0652 | 0.0010 | 0.0000 |

### Heat capacity and entropy

With x = hν/kT, a mode adds k·x²eˣ/(eˣ − 1)² to the heat capacity, k[x/(eˣ − 1) − ln(1 − e⁻ˣ)] to the entropy, and hν/2 + kT ln(1 − e⁻ˣ) to the free energy. These are averaged over the mesh, and given per atom. The mean square frequency is 31.79 THz², which corresponds to a Debye temperature of (h/k)·√(5⟨ν²⟩/3) = 349 K.

| T (K) | Free energy (meV) | Energy (meV) | Entropy (k) | Cv (k) | Cv (J/(g K)) |
| --- | --- | --- | --- | --- | --- |
| 0 | 32.59 | 32.59 | 0.0000 | 0.0000 | 0.0000 |
| 30 | 32.50 | 32.82 | 0.1248 | 0.3017 | 0.0326 |
| 40 | 32.35 | 33.18 | 0.2408 | 0.5208 | 0.0563 |
| 50 | 32.08 | 33.73 | 0.3829 | 0.7640 | 0.0826 |
| 75 | 30.81 | 36.03 | 0.8078 | 1.3567 | 0.1467 |
| 100 | 28.58 | 39.47 | 1.2643 | 1.8130 | 0.1960 |
| 125 | 25.37 | 43.74 | 1.7050 | 2.1281 | 0.2301 |
| 150 | 21.25 | 48.57 | 2.1131 | 2.3425 | 0.2532 |
| 200 | 10.57 | 59.27 | 2.8259 | 2.5960 | 0.2806 |
| 250 | −2.93 | 70.77 | 3.4210 | 2.7300 | 0.2951 |
| 300 | −18.78 | 82.72 | 3.9262 | 2.8079 | 0.3035 |
| 350 | −36.66 | 94.93 | 4.3630 | 2.8567 | 0.3088 |
| 400 | −56.31 | 107.31 | 4.7467 | 2.8892 | 0.3123 |
| 450 | −77.51 | 119.81 | 5.0884 | 2.9119 | 0.3148 |
| 500 | −100.11 | 132.39 | 5.3961 | 2.9283 | 0.3166 |
| 600 | −148.98 | 157.73 | 5.9321 | 2.9499 | 0.3189 |
| 700 | −202.11 | 183.21 | 6.3878 | 2.9630 | 0.3203 |
| 800 | −258.90 | 208.78 | 6.7841 | 2.9716 | 0.3213 |
| 900 | −318.90 | 234.42 | 7.1345 | 2.9775 | 0.3219 |
| 1000 | −381.76 | 260.09 | 7.4484 | 2.9818 | 0.3223 |

### Stiffness

The cell was strained by ±0.6% in each of the six Voigt directions, with shears as engineering strains, and its atoms were relaxed each time. x, y and z are the Cartesian axes in which the conventional cell's unit vectors are a = (1.000, 0.000, 0.000), b = (−0.500, 0.866, 0.000), c = (0.000, 0.000, 1.000). Stresses are in GPa, and positive in tension.

| Strain | xx | yy | zz | yz | xz | xy | Energy (meV/atom) | Largest shift (Å) |
| --- | --- | --- | --- | --- | --- | --- | --- | --- |
| +xx | 0.868 | 0.514 | 0.417 | −0.016 | 0.001 | 0.000 | 0.293 | 0.012 |
| −xx | −0.871 | −0.532 | −0.450 | 0.016 | 0.000 | 0.001 | 0.294 | 0.012 |
| +yy | 0.518 | 0.861 | 0.418 | 0.017 | 0.000 | 0.001 | 0.292 | 0.012 |
| −yy | −0.531 | −0.870 | −0.450 | −0.017 | 0.000 | 0.000 | 0.293 | 0.013 |
| +zz | 0.421 | 0.421 | 0.762 | 0.000 | 0.000 | 0.000 | 0.265 | 0.020 |
| −zz | −0.445 | −0.444 | −0.891 | 0.000 | 0.001 | 0.001 | 0.295 | 0.015 |
| +yz | −0.018 | 0.016 | −0.008 | 0.321 | 0.000 | 0.000 | 0.109 | 0.003 |
| −yz | 0.013 | −0.018 | −0.006 | −0.323 | 0.000 | 0.001 | 0.109 | 0.003 |
| +xz | −0.001 | −0.002 | −0.007 | 0.001 | 0.322 | −0.015 | 0.109 | 0.003 |
| −xz | −0.002 | −0.002 | −0.007 | 0.001 | −0.321 | 0.016 | 0.109 | 0.003 |
| +xy | −0.001 | 0.003 | −0.004 | 0.000 | −0.015 | 0.172 | 0.058 | 0.011 |
| −xy | 0.001 | 0.002 | −0.002 | 0.000 | 0.016 | −0.171 | 0.058 | 0.011 |

Each column of the stiffness is the difference between two such stresses over 0.012. So C₁₁ = (0.868 − (−0.871))/0.012 = 144.9 GPa. Making the matrix symmetric and giving it the relaxed structure's symmetry changes no entry by more than 0.2 GPa.

| C (GPa) | xx | yy | zz | yz | xz | xy |
| --- | --- | --- | --- | --- | --- | --- |
| xx | 144.9 | 87.2 | 72.2 | −2.6 | 0.1 | −0.1 |
| yy | 87.2 | 144.3 | 72.2 | 2.8 | 0.1 | 0.1 |
| zz | 72.2 | 72.2 | 137.7 | −0.1 | −0.1 | −0.1 |
| yz | −2.6 | 2.8 | −0.1 | 53.7 | 0.0 | 0.0 |
| xz | 0.1 | 0.1 | −0.1 | 0.0 | 53.6 | −2.6 |
| xy | −0.1 | 0.1 | −0.1 | 0.0 | −2.6 | 28.6 |

Its least eigenvalue is 28.3 GPa, so it resists every strain. Its inverse is the compliance S, and one over the sum of S's upper left nine entries is the static bulk modulus under even pressure, 98.4 GPa.

### Grüneisen parameters

The force constants were calculated again in each of the twelve strained cells. A mode with eigenvector e and angular frequency ω then has γᵢ = −⟨e|∂D/∂εᵢ|e⟩/(2ω²) = −∂ln ω/∂εᵢ, where D is the dynamical matrix, and its volume parameter is the mean of γ along x, y and z. The optical modes at Γ are these. Modes within 0.005 THz share their mean.

| Mode | THz | Mostly | γ xx | γ yy | γ zz | γ volume |
| --- | --- | --- | --- | --- | --- | --- |
| 4 | 0.70 | V 48% | 1.12 | 1.03 | 3.22 | 1.79 |
| 5 | 0.70 | V 48% | 1.12 | 1.03 | 3.22 | 1.79 |
| 6 | 0.70 | V 47% | 1.12 | 1.03 | 3.22 | 1.79 |
| 7 | 0.70 | V 47% | 1.12 | 1.03 | 3.22 | 1.79 |
| 8 | 1.07 | V 55% | 2.29 | 2.15 | 15.94 | 6.79 |
| 9 | 1.13 | V 53% | 2.05 | 2.14 | 8.31 | 4.17 |
| 10 | 1.37 | V 49% | 1.28 | 1.20 | 3.35 | 1.95 |
| 11 | 1.37 | V 49% | 1.28 | 1.20 | 3.35 | 1.95 |
| 12 | 1.37 | V 51% | 1.28 | 1.20 | 3.35 | 1.95 |
| 13 | 1.37 | V 51% | 1.28 | 1.20 | 3.35 | 1.95 |
| 14 | 1.95 | Sn 53% | 1.05 | 1.00 | 3.36 | 1.80 |
| 15 | 1.95 | Sn 53% | 1.05 | 1.00 | 3.36 | 1.80 |
| 16 | 2.02 | Ac 55% | 1.73 | 1.64 | 3.55 | 2.31 |
| 17 | 2.02 | Ac 55% | 1.73 | 1.64 | 3.55 | 2.31 |
| 18 | 2.11 | Ac 55% | 2.27 | 2.36 | 10.22 | 4.95 |
| 19 | 2.16 | Ac 51% | 1.98 | 1.85 | 8.34 | 4.06 |
| 20 | 2.47 | Ac 40% | 1.96 | 1.34 | 3.84 | 2.38 |
| 21 | 2.47 | Ac 40% | 1.36 | 1.91 | 3.84 | 2.37 |
| 22 | 2.52 | Ac 39% | 1.56 | 1.48 | 3.58 | 2.20 |
| 23 | 2.52 | Ac 39% | 1.56 | 1.48 | 3.58 | 2.20 |
| 24 | 2.64 | Ac 69% | 3.14 | 3.10 | 9.91 | 5.38 |
| 25 | 2.98 | Sn 51% | 1.22 | 1.05 | 3.37 | 1.88 |
| 26 | 2.98 | Sn 51% | 1.14 | 1.11 | 3.36 | 1.87 |
| 27 | 3.02 | Sn 49% | 1.16 | 1.09 | 3.15 | 1.80 |
| 28 | 3.03 | Sn 49% | 1.20 | 1.02 | 3.15 | 1.79 |
| 29 | 3.14 | Sn 48% | 1.37 | 1.19 | 3.58 | 2.04 |
| 30 | 3.15 | Sn 48% | 1.26 | 1.29 | 3.58 | 2.04 |
| 31 | 3.39 | Sn 55% | −0.04 | −0.06 | 7.11 | 2.34 |
| 32 | 3.51 | Sn 41% | 0.88 | 0.87 | 7.45 | 3.07 |
| 33 | 3.57 | Sn 40% | 0.77 | 0.72 | 6.62 | 2.70 |
| 34 | 4.08 | V 68% | 1.37 | 1.32 | 1.93 | 1.54 |
| 35 | 4.08 | V 67% | 1.37 | 1.32 | 1.93 | 1.54 |
| 36 | 4.09 | V 65% | 1.36 | 1.32 | 1.90 | 1.53 |
| 37 | 4.10 | V 65% | 1.36 | 1.32 | 1.90 | 1.53 |
| 38 | 4.11 | V 65% | 1.38 | 1.34 | 2.00 | 1.57 |
| 39 | 4.11 | V 65% | 1.38 | 1.34 | 2.00 | 1.57 |
| 40 | 4.49 | Sn 54% | 1.59 | 1.58 | 3.50 | 2.22 |
| 41 | 4.51 | V 49% | 1.52 | 1.50 | 3.27 | 2.10 |
| 42 | 4.58 | V 55% | 1.57 | 1.53 | 3.34 | 2.15 |
| 43 | 4.61 | V 80% | 1.48 | 1.44 | 2.99 | 1.97 |
| 44 | 4.72 | V 69% | 1.58 | 1.54 | 4.19 | 2.44 |
| 45 | 4.78 | V 78% | 1.40 | 1.33 | 4.37 | 2.37 |
| 46 | 5.07 | V 99% | 0.74 | 0.65 | 3.39 | 1.59 |
| 47 | 5.15 | V 99% | 0.74 | 0.62 | 3.80 | 1.72 |
| 48 | 5.18 | V 99% | 0.55 | 0.45 | 4.16 | 1.72 |
| 49 | 5.33 | V 80% | 1.57 | 1.49 | 2.02 | 1.69 |
| 50 | 5.34 | V 79% | 1.49 | 1.58 | 1.94 | 1.67 |
| 51 | 5.34 | V 80% | 1.49 | 1.58 | 1.94 | 1.67 |
| 52 | 5.35 | V 79% | 1.49 | 1.58 | 1.94 | 1.67 |
| 53 | 5.36 | V 85% | 1.61 | 1.58 | 2.82 | 2.00 |
| 54 | 5.36 | V 81% | 1.61 | 1.58 | 2.82 | 2.00 |
| 55 | 5.37 | V 79% | 1.54 | 1.59 | 2.14 | 1.76 |
| 56 | 5.38 | V 85% | 1.64 | 1.58 | 3.42 | 2.21 |
| 57 | 5.40 | V 85% | 1.67 | 1.67 | 3.34 | 2.23 |
| 58 | 5.82 | V 89% | 1.97 | 1.18 | 1.62 | 1.59 |
| 59 | 5.83 | V 89% | 1.48 | 1.66 | 1.61 | 1.59 |
| 60 | 5.83 | V 89% | 1.48 | 1.66 | 1.61 | 1.59 |
| 61 | 5.83 | V 88% | 1.48 | 1.66 | 1.61 | 1.59 |
| 62 | 5.83 | V 89% | 1.48 | 1.66 | 1.61 | 1.59 |
| 63 | 5.84 | V 88% | 1.48 | 1.66 | 1.61 | 1.59 |
| 64 | 6.14 | V 100% | 1.06 | 0.89 | 1.82 | 1.25 |
| 65 | 6.15 | V 100% | 1.06 | 0.89 | 1.82 | 1.25 |
| 66 | 6.15 | V 100% | 1.06 | 0.89 | 1.82 | 1.25 |
| 67 | 6.16 | V 100% | 1.06 | 0.89 | 1.82 | 1.25 |
| 68 | 6.16 | V 100% | 0.78 | 1.13 | 1.81 | 1.24 |
| 69 | 6.17 | V 100% | 0.78 | 1.13 | 1.81 | 1.24 |
| 70 | 6.45 | V 90% | 0.31 | 0.31 | 2.78 | 1.13 |
| 71 | 6.47 | V 91% | 0.23 | 0.24 | 2.58 | 1.02 |
| 72 | 6.48 | V 91% | 0.26 | 0.27 | 2.55 | 1.03 |
| 73 | 6.69 | V 93% | −0.13 | −0.14 | 3.14 | 0.96 |
| 74 | 6.72 | V 94% | −0.04 | −0.11 | 2.87 | 0.91 |
| 75 | 6.73 | V 93% | 0.00 | −0.07 | 2.82 | 0.92 |
| 76 | 6.79 | V 96% | 1.92 | 1.94 | 1.64 | 1.83 |
| 77 | 6.79 | V 96% | 1.92 | 1.94 | 1.64 | 1.83 |
| 78 | 6.80 | V 96% | 1.93 | 1.93 | 1.64 | 1.83 |
| 79 | 6.80 | V 96% | 1.93 | 1.93 | 1.64 | 1.83 |
| 80 | 6.80 | V 96% | 1.93 | 1.93 | 1.64 | 1.83 |
| 81 | 6.81 | V 96% | 1.95 | 1.92 | 1.65 | 1.84 |
| 82 | 6.82 | V 97% | 1.92 | 1.97 | 1.65 | 1.85 |
| 83 | 6.82 | V 97% | 1.91 | 1.92 | 1.64 | 1.82 |
| 84 | 6.83 | V 97% | 1.91 | 1.92 | 1.64 | 1.82 |
| 85 | 6.83 | V 97% | 1.91 | 1.92 | 1.64 | 1.82 |
| 86 | 6.83 | V 97% | 1.92 | 1.88 | 1.65 | 1.82 |
| 87 | 6.83 | V 97% | 1.92 | 1.88 | 1.65 | 1.82 |
| 88 | 7.25 | V 100% | 0.69 | 0.81 | 1.77 | 1.09 |
| 89 | 7.27 | V 100% | 0.78 | 0.69 | 1.74 | 1.07 |
| 90 | 7.27 | V 100% | 0.78 | 0.69 | 1.74 | 1.07 |
| 91 | 7.28 | V 100% | 0.78 | 0.69 | 1.74 | 1.07 |
| 92 | 7.28 | V 100% | 0.71 | 0.79 | 1.72 | 1.07 |
| 93 | 7.29 | V 100% | 0.71 | 0.79 | 1.72 | 1.07 |
| 94 | 7.55 | V 88% | −0.22 | −0.23 | 2.21 | 0.59 |
| 95 | 7.56 | V 88% | −0.20 | −0.22 | 2.25 | 0.61 |
| 96 | 7.58 | V 87% | −0.19 | −0.21 | 2.35 | 0.65 |
| 97 | 8.16 | V 100% | 0.43 | 0.39 | 1.54 | 0.79 |
| 98 | 8.21 | V 100% | 0.43 | 0.42 | 1.52 | 0.79 |
| 99 | 8.22 | V 100% | 0.43 | 0.42 | 1.52 | 0.79 |
| 100 | 8.22 | V 100% | 0.43 | 0.42 | 1.52 | 0.79 |
| 101 | 8.22 | V 100% | 0.43 | 0.42 | 1.52 | 0.79 |
| 102 | 8.22 | V 100% | 0.43 | 0.42 | 1.52 | 0.79 |
| 103 | 8.63 | V 99% | −0.16 | −0.18 | 2.46 | 0.71 |
| 104 | 8.67 | V 100% | −0.16 | −0.17 | 2.26 | 0.65 |
| 105 | 8.68 | V 100% | −0.16 | −0.17 | 2.34 | 0.67 |
| 106 | 9.19 | V 98% | −0.23 | −0.23 | 2.00 | 0.52 |
| 107 | 9.21 | V 98% | −0.17 | −0.19 | 1.89 | 0.51 |
| 108 | 9.22 | V 98% | −0.18 | −0.19 | 1.91 | 0.51 |

Over the whole mesh, with the branches numbered by frequency at each wave vector:

| Branch | Range (THz) | Mean γ | Its standard deviation | Heat capacity at 300 K (k) | Mostly |
| --- | --- | --- | --- | --- | --- |
| 1 | 0.23 to 1.57 | 2.42 | 1.75 | 0.996 | Ac 56% |
| 2 | 0.23 to 1.60 | 2.27 | 1.05 | 0.996 | Ac 56% |
| 3 | 0.49 to 1.61 | 2.54 | 1.18 | 0.996 | Ac 57% |
| 4 | 0.51 to 1.71 | 3.27 | 1.34 | 0.995 | Ac 58% |
| 5 | 0.54 to 1.73 | 3.02 | 0.98 | 0.995 | Ac 58% |
| 6 | 0.82 to 1.82 | 2.54 | 1.13 | 0.995 | Ac 60% |
| 7 | 0.87 to 1.93 | 2.81 | 0.94 | 0.994 | Ac 63% |
| 8 | 0.95 to 1.95 | 2.88 | 0.71 | 0.994 | Ac 64% |
| 9 | 1.19 to 2.17 | 1.88 | 1.28 | 0.993 | Ac 66% |
| 10 | 1.21 to 2.88 | 1.43 | 0.30 | 0.988 | V 51% |
| 11 | 1.42 to 2.89 | 1.54 | 0.45 | 0.987 | V 51% |
| 12 | 1.51 to 2.90 | 1.68 | 0.46 | 0.987 | V 48% |
| 13 | 1.53 to 2.91 | 1.69 | 0.57 | 0.986 | V 46% |
| 14 | 1.79 to 2.93 | 1.71 | 0.38 | 0.986 | V 47% |
| 15 | 1.84 to 2.98 | 1.80 | 0.43 | 0.985 | V 45% |
| 16 | 1.97 to 3.08 | 1.94 | 0.43 | 0.984 | V 44% |
| 17 | 2.10 to 3.20 | 2.09 | 0.25 | 0.983 | V 43% |
| 18 | 2.13 to 3.23 | 2.16 | 0.39 | 0.983 | V 43% |
| 19 | 2.32 to 3.33 | 2.29 | 0.43 | 0.982 | V 41% |
| 20 | 2.38 to 3.40 | 2.28 | 0.32 | 0.982 | V 38% |
| 21 | 2.39 to 3.42 | 2.33 | 0.34 | 0.981 | V 34% |
| 22 | 2.58 to 3.52 | 1.87 | 0.35 | 0.977 | Sn 63% |
| 23 | 2.59 to 3.57 | 2.06 | 0.40 | 0.977 | Sn 56% |
| 24 | 2.62 to 3.61 | 2.04 | 0.67 | 0.976 | Sn 55% |
| 25 | 2.85 to 3.72 | 1.92 | 0.38 | 0.975 | Sn 54% |
| 26 | 2.95 to 3.90 | 2.28 | 0.49 | 0.974 | Sn 53% |
| 27 | 3.00 to 3.91 | 2.33 | 0.49 | 0.973 | Sn 52% |
| 28 | 3.06 to 4.31 | 1.85 | 0.58 | 0.972 | V 50% |
| 29 | 3.10 to 4.31 | 2.00 | 0.55 | 0.971 | V 46% |
| 30 | 3.14 to 4.31 | 2.11 | 0.61 | 0.971 | V 44% |
| 31 | 3.44 to 4.33 | 2.00 | 0.29 | 0.964 | V 56% |
| 32 | 3.52 to 4.34 | 2.01 | 0.29 | 0.964 | V 55% |
| 33 | 3.60 to 4.35 | 2.04 | 0.32 | 0.964 | V 55% |
| 34 | 4.06 to 4.53 | 1.93 | 0.42 | 0.962 | V 56% |
| 35 | 4.08 to 4.54 | 1.94 | 0.45 | 0.962 | V 59% |
| 36 | 4.09 to 4.54 | 1.93 | 0.52 | 0.961 | V 61% |
| 37 | 4.10 to 4.62 | 1.52 | 0.18 | 0.960 | V 78% |
| 38 | 4.11 to 4.63 | 1.52 | 0.21 | 0.960 | V 77% |
| 39 | 4.11 to 4.64 | 1.64 | 0.31 | 0.959 | V 74% |
| 40 | 4.35 to 4.86 | 1.69 | 0.27 | 0.958 | V 76% |
| 41 | 4.46 to 4.86 | 1.88 | 0.45 | 0.957 | V 73% |
| 42 | 4.50 to 4.87 | 1.91 | 0.46 | 0.956 | V 74% |
| 43 | 4.59 to 4.92 | 1.70 | 0.23 | 0.954 | V 91% |
| 44 | 4.63 to 4.93 | 1.76 | 0.30 | 0.954 | V 90% |
| 45 | 4.63 to 4.94 | 1.76 | 0.30 | 0.953 | V 91% |
| 46 | 4.68 to 5.10 | 1.42 | 0.24 | 0.949 | V 95% |
| 47 | 4.68 to 5.13 | 1.41 | 0.25 | 0.949 | V 95% |
| 48 | 4.69 to 5.18 | 1.41 | 0.27 | 0.949 | V 95% |
| 49 | 5.04 to 5.34 | 1.44 | 0.37 | 0.945 | V 93% |
| 50 | 5.05 to 5.35 | 1.44 | 0.37 | 0.945 | V 94% |
| 51 | 5.07 to 5.35 | 1.44 | 0.39 | 0.945 | V 93% |
| 52 | 5.25 to 5.44 | 1.37 | 0.18 | 0.941 | V 91% |
| 53 | 5.25 to 5.45 | 1.36 | 0.19 | 0.941 | V 92% |
| 54 | 5.26 to 5.47 | 1.40 | 0.20 | 0.941 | V 91% |
| 55 | 5.35 to 5.68 | 1.33 | 0.19 | 0.936 | V 93% |
| 56 | 5.35 to 5.69 | 1.32 | 0.19 | 0.936 | V 93% |
| 57 | 5.36 to 5.69 | 1.32 | 0.19 | 0.936 | V 93% |
| 58 | 5.46 to 5.98 | 1.08 | 0.26 | 0.932 | V 96% |
| 59 | 5.46 to 5.98 | 1.06 | 0.27 | 0.931 | V 96% |
| 60 | 5.46 to 5.99 | 1.05 | 0.27 | 0.931 | V 97% |
| 61 | 5.51 to 6.09 | 1.06 | 0.24 | 0.928 | V 97% |
| 62 | 5.53 to 6.11 | 1.04 | 0.24 | 0.928 | V 97% |
| 63 | 5.53 to 6.11 | 1.04 | 0.24 | 0.928 | V 97% |
| 64 | 5.97 to 6.16 | 0.90 | 0.15 | 0.925 | V 99% |
| 65 | 5.98 to 6.17 | 0.88 | 0.15 | 0.925 | V 99% |
| 66 | 5.99 to 6.17 | 0.88 | 0.16 | 0.925 | V 99% |
| 67 | 6.07 to 6.38 | 1.04 | 0.11 | 0.922 | V 97% |
| 68 | 6.08 to 6.39 | 1.02 | 0.11 | 0.922 | V 97% |
| 69 | 6.08 to 6.39 | 1.01 | 0.11 | 0.922 | V 97% |
| 70 | 6.10 to 6.51 | 0.94 | 0.19 | 0.918 | V 95% |
| 71 | 6.10 to 6.52 | 0.91 | 0.16 | 0.918 | V 95% |
| 72 | 6.11 to 6.52 | 0.90 | 0.16 | 0.918 | V 95% |
| 73 | 6.44 to 6.71 | 1.38 | 0.18 | 0.912 | V 95% |
| 74 | 6.45 to 6.71 | 1.39 | 0.18 | 0.912 | V 95% |
| 75 | 6.46 to 6.72 | 1.39 | 0.18 | 0.912 | V 95% |
| 76 | 6.67 to 6.79 | 1.56 | 0.21 | 0.908 | V 96% |
| 77 | 6.67 to 6.80 | 1.56 | 0.21 | 0.908 | V 96% |
| 78 | 6.68 to 6.81 | 1.56 | 0.21 | 0.908 | V 96% |
| 79 | 6.75 to 6.96 | 1.39 | 0.26 | 0.906 | V 95% |
| 80 | 6.75 to 6.98 | 1.39 | 0.26 | 0.906 | V 95% |
| 81 | 6.76 to 6.99 | 1.36 | 0.27 | 0.906 | V 96% |
| 82 | 6.82 to 6.99 | 1.37 | 0.15 | 0.904 | V 96% |
| 83 | 6.82 to 7.00 | 1.38 | 0.16 | 0.904 | V 95% |
| 84 | 6.83 to 7.00 | 1.38 | 0.16 | 0.903 | V 95% |
| 85 | 6.86 to 7.19 | 1.28 | 0.17 | 0.901 | V 96% |
| 86 | 6.86 to 7.20 | 1.28 | 0.18 | 0.901 | V 96% |
| 87 | 6.86 to 7.21 | 1.28 | 0.17 | 0.901 | V 96% |
| 88 | 7.02 to 7.25 | 1.23 | 0.11 | 0.898 | V 94% |
| 89 | 7.03 to 7.27 | 1.23 | 0.12 | 0.898 | V 94% |
| 90 | 7.04 to 7.28 | 1.23 | 0.11 | 0.897 | V 94% |
| 91 | 7.20 to 7.49 | 1.21 | 0.06 | 0.893 | V 96% |
| 92 | 7.21 to 7.50 | 1.22 | 0.09 | 0.892 | V 96% |
| 93 | 7.22 to 7.51 | 1.23 | 0.09 | 0.892 | V 96% |
| 94 | 7.52 to 7.68 | 1.03 | 0.18 | 0.885 | V 93% |
| 95 | 7.53 to 7.69 | 1.02 | 0.16 | 0.885 | V 93% |
| 96 | 7.55 to 7.70 | 1.05 | 0.16 | 0.885 | V 93% |
| 97 | 7.64 to 8.16 | 0.94 | 0.08 | 0.880 | V 97% |
| 98 | 7.69 to 8.21 | 0.93 | 0.08 | 0.879 | V 97% |
| 99 | 7.69 to 8.21 | 0.95 | 0.09 | 0.879 | V 97% |
| 100 | 7.83 to 8.21 | 0.92 | 0.07 | 0.876 | V 96% |
| 101 | 7.84 to 8.21 | 0.92 | 0.07 | 0.876 | V 97% |
| 102 | 7.84 to 8.21 | 0.93 | 0.07 | 0.876 | V 97% |
| 103 | 8.58 to 8.70 | 0.66 | 0.05 | 0.854 | V 99% |
| 104 | 8.61 to 8.73 | 0.62 | 0.05 | 0.853 | V 99% |
| 105 | 8.62 to 8.73 | 0.63 | 0.04 | 0.853 | V 99% |
| 106 | 8.75 to 9.19 | 0.59 | 0.05 | 0.845 | V 98% |
| 107 | 8.81 to 9.21 | 0.58 | 0.04 | 0.844 | V 99% |
| 108 | 8.83 to 9.21 | 0.59 | 0.05 | 0.844 | V 99% |

### Expansion to first order

Warming at a fixed cell builds up a thermal pressure, positive in compression, whose slope with temperature is Σ c·γᵢ/V over the modes, where c is a mode's heat capacity. Letting the cell yield turns that into α = S·Σ c·γ/V. At 300 K, Cv = 2.8079 k per atom and V = 18.061 Å³ per atom, so Cv/V = 2.1465 MPa/K.

| Direction | γ, weighted by heat capacity | Thermal pressure's slope (MPa/K) | α (10⁻⁶/K) |
| --- | --- | --- | --- |
| xx | 0.916 | 1.966 | −7.41 |
| yy | 0.889 | 1.907 | −8.51 |
| zz | 2.824 | 6.062 | 52.37 |
| yz | −0.011 | −0.024 | −0.29 |
| xz | 0.002 | 0.005 | 0.19 |
| xy | −0.002 | −0.004 | 0.14 |

The first three add up to a volume coefficient of 36.4×10⁻⁶/K, and the shears are engineering strains. The tensor's principal values are −8.5, −7.4, 52.4×10⁻⁶/K. Zero-point motion alone swells the static cell by 0.42% in volume. The heat capacity at constant pressure adds T·V·α·C·α, which is 0.1125 k per atom at 300 K.

| T (K) | γ = αBV/Cv | α along a (10⁻⁶/K) | along b | along c | α volume | Volume over the static one (%) | Cp (J/(K mol of atoms)) |
| --- | --- | --- | --- | --- | --- | --- | --- |
| 30 | 2.576 | −2.98 | −3.20 | 12.33 | 6.04 | 0.424 | 2.513 |
| 40 | 2.378 | −4.06 | −4.40 | 18.22 | 9.62 | 0.432 | 4.344 |
| 50 | 2.215 | −4.81 | −5.24 | 23.36 | 13.14 | 0.444 | 6.381 |
| 75 | 1.961 | −5.86 | −6.45 | 33.17 | 20.67 | 0.486 | 11.370 |
| 100 | 1.840 | −6.39 | −7.09 | 39.58 | 25.90 | 0.545 | 15.247 |
| 125 | 1.776 | −6.71 | −7.48 | 43.75 | 29.35 | 0.614 | 17.961 |
| 150 | 1.739 | −6.93 | −7.74 | 46.51 | 31.63 | 0.691 | 19.841 |
| 200 | 1.700 | −7.19 | −8.04 | 49.72 | 34.28 | 0.856 | 22.143 |
| 250 | 1.682 | −7.33 | −8.20 | 51.40 | 35.65 | 1.032 | 23.448 |
| 300 | 1.671 | −7.41 | −8.30 | 52.37 | 36.45 | 1.212 | 24.281 |
| 350 | 1.665 | −7.46 | −8.36 | 52.98 | 36.94 | 1.396 | 24.870 |
| 400 | 1.661 | −7.50 | −8.40 | 53.38 | 37.27 | 1.581 | 25.320 |
| 450 | 1.658 | −7.52 | −8.43 | 53.66 | 37.50 | 1.768 | 25.687 |
| 500 | 1.656 | −7.54 | −8.45 | 53.87 | 37.67 | 1.956 | 26.000 |
| 600 | 1.654 | −7.56 | −8.47 | 54.14 | 37.89 | 2.334 | 26.531 |

Under 30 K the mesh is too coarse for the few modes that count. By 700 K the strain from warming has passed 1.7% in the mean or 3% in one direction, and a theory of first order gives no value.

### The quasi-harmonic approximation over volume

At each of these volumes the cell's shape and the atoms were relaxed in the static potential, and the phonons were calculated again. Energies are in meV per atom, the static one being measured from the static minimum.

| Change (%) | Volume (Å³/atom) | Static energy | Static pressure (GPa) | Lowest mode (THz) | Mean (THz) | Phonons' free energy at 0 K | 300 K | 600 K | 900 K | In the fit |
| --- | --- | --- | --- | --- | --- | --- | --- | --- | --- | --- |
| −3.5 | 17.429 | 7.44 | 3.916 | 0.23 | 5.489 | 34.05 | −14.95 | −141.64 | −307.99 | yes |
| −2.0 | 17.699 | 2.35 | 2.133 | 0.23 | 5.392 | 33.45 | −16.49 | −144.58 | −312.35 | yes |
| −1.0 | 17.880 | 0.57 | 1.029 | 0.23 | 5.326 | 33.04 | −17.54 | −146.60 | −315.35 | yes |
| 0.0 | 18.061 | 0.00 | 0.000 | 0.23 | 5.253 | 32.59 | −18.79 | −148.99 | −318.91 | yes |
| 1.0 | 18.241 | 0.54 | −0.939 | 0.22 | 5.175 | 32.10 | −20.28 | −151.88 | −323.22 | yes |
| 2.0 | 18.422 | 2.01 | −1.657 | 0.22 | 5.109 | 31.69 | −21.68 | −154.60 | −327.28 | yes |
| 3.5 | 18.693 | 5.86 | −2.886 | 0.22 | 5.027 | 31.19 | −23.08 | −157.29 | −331.28 | no |
| 5.0 | 18.964 | 11.74 | −4.055 | 0.21 | 4.941 | 30.65 | −24.81 | −160.63 | −336.27 | no |
| 7.0 | 19.325 | 22.43 | −5.400 | 0.21 | 4.847 | 30.07 | −26.69 | −164.29 | −341.71 | no |
| 9.5 | 19.776 | 39.91 | −6.986 | 0.21 | 4.768 | 29.58 | −27.97 | −166.75 | −345.38 | no |

Modes that are imaginary or under 0.1 THz are left out of the sums, and take their entropy with them. So the fit uses the longest run of volumes round the static one in which a real lowest mode keeps a third of its frequency, the share that is left out changes by under 0.05%, the cell relaxed, and the results lie on smooth curves.

The static energy is fitted by a third-order Birch–Murnaghan curve, which gives the calculated pressures within 0.08 GPa, and the phonons' free energy by a parabola, which misses it at 300 K by at most 0.072 meV per atom. Their sum F is least at the equilibrium volume. There B = V·∂²F/∂V², α = (∂s/∂V)/B with s the entropy, and Cp = Cv + T·V·B·α².

| T (K) | Volume (Å³/atom) | B (GPa) | α volume (10⁻⁶/K) | The same to first order | Cp (J/(K mol of atoms)) |
| --- | --- | --- | --- | --- | --- |
| 0 | 18.1395 | 91.1 | 0.0 | 0.0 | 0.000 |
| 50 | 18.1453 | 90.2 | 16.3 | 13.1 | 6.459 |
| 75 | 18.1547 | 89.1 | 25.1 | 20.7 | 11.431 |
| 100 | 18.1676 | 87.6 | 31.5 | 25.9 | 15.271 |
| 125 | 18.1830 | 86.1 | 36.2 | 29.3 | 17.943 |
| 150 | 18.2004 | 84.4 | 39.8 | 31.6 | 19.783 |
| 200 | 18.2394 | 80.9 | 45.5 | 34.3 | 22.025 |
| 250 | 18.2831 | 77.3 | 50.4 | 35.7 | 23.302 |
| 300 | 18.3315 | 73.5 | 55.4 | 36.4 | 24.147 |
| 350 | 18.3849 | 69.5 | 60.7 | 36.9 | 24.795 |

By 400 K the least free energy has left the volumes in the fit, and no value is given.

### Error bars

The first-order calculation was repeated with a supercell of 360 atoms, a mesh of 12×12×2 and strains of ±1.0%. Its lowest mode is 0.27 THz. At 300 K the two runs give the following.

| Run | α along a (10⁻⁶/K) | along b | along c | α volume | γ = αBV/Cv | Static B (GPa) | Cp (J/(K mol of atoms)) | Entropy (J/(K mol of atoms)) |
| --- | --- | --- | --- | --- | --- | --- | --- | --- |
| Main | −7.41 | −8.30 | 52.37 | 36.45 | 1.67 | 98.43 | 24.28 | 32.64 |
| Repeated | −7.36 | −8.39 | 53.45 | 37.60 | 1.66 | 95.01 | 24.19 | 32.65 |

The fit over volume was repeated without an outer volume.

| Fit | B (GPa) | α volume (10⁻⁶/K) |
| --- | --- | --- |
| All volumes | 73.46 | 55.38 |
| Without the smallest | 67.62 | 61.50 |

| Value | Source | Arithmetic | Change |
| --- | --- | --- | --- |
| Volume expansion, first order (10⁻⁶/K) | supercell, mesh and strain | 37.60 − 36.45 | 1.15 |
| Volume expansion, first order (10⁻⁶/K) | the two theories | 55.38 − 36.45 | 18.93 |
| Volume expansion, quasi-harmonic over volume (10⁻⁶/K) | the two theories | 36.45 − 55.38 | −18.93 |
| Volume expansion, quasi-harmonic over volume (10⁻⁶/K) | the fit's range | 61.50 − 55.38 | 6.12 |
| Grüneisen parameter, αBV/Cv | supercell, mesh and strain | 1.66 − 1.67 | −0.01 |
| Grüneisen parameter, αBV/Cv | the two theories | 18.93 × 0.0459, which is BV/Cv in 10⁶ K | 0.87 |
| Cp (J/(K mol of atoms)) | supercell, mesh and strain | 24.19 − 24.28 | −0.09 |
| Cp (J/(K mol of atoms)) | the expansion's bar | 2 × 18.96/68.29 × 0.94, which is Cp − Cv; 68.29 is the sum of the principal expansions without their signs | 0.52 |
| Vibrational entropy (J/(K mol of atoms)) | supercell, mesh and strain | 32.65 − 32.64 | 0.01 |
| Static bulk modulus (GPa) | supercell, mesh and strain | 95.01 − 98.43 | −3.42 |
| Bulk modulus, quasi-harmonic over volume (GPa) | the fit's range | 67.62 − 73.46 | −5.84 |

A value's bar is the root of the sum of the squares of its changes, and at least one in the last place that is printed.

## The polymorph's values

| At 300 K | Value | Error bar | The bar covers | Spread among orderings |
| --- | --- | --- | --- | --- |
| Volume expansion, first order (10⁻⁶/K) | 33.4 | ±13.4 | supercell, mesh and strain; the two theories | 1.2 |
| Volume expansion, quasi-harmonic over volume (10⁻⁶/K) | 46.8 | ±13.8 | the two theories; the fit's range | 3.4 |
| Grüneisen parameter, αBV/Cv | 1.58 | ±0.63 | supercell, mesh and strain; the two theories | 0.04 |
| Cp (J/(K mol of atoms)) | 24.11 | ±0.38 | supercell, mesh and strain; the expansion's bar | 0.07 |
| Vibrational entropy (J/(K mol of atoms)) | 32.63 | ±0.01 | supercell, mesh and strain | 0.00 |
| Static bulk modulus (GPa) | 101.3 | ±1.0 | supercell, mesh and strain | 1.1 |
| Bulk modulus, quasi-harmonic over volume (GPa) | 82.8 | ±3.8 | the fit's range | 3.7 |
| Cp (J/(g K)) | 0.314 | ±0.005 | supercell, mesh and strain; the expansion's bar | 0.001 |
| Debye temperature of the hot limit, from the mean square frequency (K) | 350 | not calculated | nothing | 0 |

The linear expansion of ordering F1-1 at 300 K, to first order and in 10⁻⁶/K, is:

| Run | Along a | Along b | Along c | Least principal value | Middle | Greatest |
| --- | --- | --- | --- | --- | --- | --- |
| Main | −5.7 | −4.5 | 42.4 | −5.8 | −3.7 | 42.4 |
| Repeated with other settings | −5.2 | −4.8 | 41.9 | −5.2 | −4.5 | 42.0 |

Each error bar is the weighted mean of the orderings' own. No bar covers anharmonicity beyond the quasi-harmonic level or the functional's error. As relaxed in the potential, ordering F1-1 has only the symmetry P1 within the tolerance used, so tensors' entries that DFT's P-3m1 forbids, and small differences between its equal sites, shouldn't be trusted. This potential isn't exactly invariant under rotation, so that need not be a real distortion. The potential has no spins, so magnetic order, its heat capacity and its coupling to the lattice are left out. As relaxed in the potential, ordering F1-2 has only the symmetry P1 within the tolerance used, so tensors' entries that DFT's P-3m1 forbids, and small differences between its equal sites, shouldn't be trusted. This potential isn't exactly invariant under rotation, so that need not be a real distortion. Values above room temperature assume that the phase survives. The electrons' heat capacity is left out.
